# Adsorption of small molecules: Y12ZnSn4, polymorph F2

Y12ZnSn4 is treated as an alloy, with no charges.

## Set-up

The slabs are cut from F2-3, the ordering of polymorph F2 that stands for the most weight at 300 K, 49%. Its indices are those of the surface energies.

The adsorption energy is E = E_both − E_slab − E_molecule, which is negative where the molecule binds. It bears on how the crystal takes to air, and on its use as a sensor or a catalyst.

The face is (−2 0 1), on its best cut. It is the upper side of the (2 0 −1) slab, whose other side differs and isn't searched. It is in a slab of 68 atoms whose surface cell is 9.23 by 11.37 Å at 66.0°, with one molecule in it. The sites are searched in PET-MAD, an open machine-learned potential trained on r²SCAN, with the D3 dispersion correction added. In each try the molecule is turned at random, lowered at a random place until it touches, and relaxed together with 17 of the slab's atoms. Those over 4 Å under the top are held. Water is also started split, as OH and H. A molecule counts as split if its own bonds have changed. After each try the molecule is taken away and the face relaxed again. If that lies over 0.05 eV under the clean face, the molecule has also set off a change of the face, and E_slab is the changed face's energy. A try doesn't count if it gains over 6 eV, if it only swaps an H with the slab, or if the molecule or a piece of it ends over 4.5 Å from the slab.

## The search

PET-MAD returned −350.1336 eV for the clean slab, and the following for the molecules alone.

| Molecule | Energy (eV) | Bonds (Å) |
| --- | --- | --- |
| H₂O | −15.3019 | O–H 0.96, O–H 0.96 |
| CO₂ | −24.7570 | C–O 1.16, C–O 1.16 |
| CO | −16.0395 | O–C 1.13 |
| NH₃ | −20.7768 | N–H 1.01, N–H 1.01, N–H 1.01 |

### H₂O

The contacts are the shortest distance from each of the molecule's elements to the slab, and name the molecule's atom first. The height is its mean above the face's outermost atom.

| Started | Ended | Energy (eV) | E_slab (eV) | Adsorption energy (eV) | Its bonds (Å) | Closest contacts (Å) | Height (Å) | Face's largest move (Å) | Counts |
| --- | --- | --- | --- | --- | --- | --- | --- | --- | --- |
| split | split | −369.4902 | −350.1336 | −4.055 | O–H 0.96 | H–Y 2.27, O–Y 2.32 | 0.77 | 0.95 | yes |
| split | split | −369.3995 | −350.1336 | −3.964 | O–H 0.96 | H–Y 2.16, O–Y 2.36 | 1.20 | 0.42 | yes |
| split | split | −369.3721 | −350.1336 | −3.937 | O–H 0.96 | O–Y 2.23, H–Y 2.28 | 1.37 | 0.50 | yes |
| split | split | −369.3715 | −350.1336 | −3.936 | O–H 0.96 | O–Y 2.23, H–Y 2.29 | 1.44 | 0.45 | yes |
| split | split | −369.3697 | −350.1336 | −3.934 | O–H 0.96 | H–Y 2.20, O–Y 2.36 | 1.32 | 0.42 | yes |
| split | split | −369.3689 | −350.1336 | −3.933 | O–H 0.96 | H–Y 2.20, O–Y 2.36 | 1.31 | 0.40 | yes |
| split | split | −369.3688 | −350.1336 | −3.933 | O–H 0.96 | H–Y 2.20, O–Y 2.36 | 1.31 | 0.39 | yes |
| split | split | −369.3650 | −350.1336 | −3.929 | O–H 0.96 | H–Y 2.21, O–Y 2.36 | 1.32 | 0.42 | yes |
| split | split | −369.1482 | −350.1336 | −3.713 | O–H 0.97 | O–Y 2.27, H–Y 2.29 | 0.92 | 0.42 | yes |
| split | split | −369.1251 | −350.1336 | −3.689 | O–H 0.96 | H–Y 2.28, O–Y 2.29 | 0.55 | 0.94 | yes |
| split | split | −369.1206 | −350.1336 | −3.685 | O–H 0.96 | H–Y 2.29, O–Y 2.33 | 1.07 | 0.37 | yes |
| split | split | −369.1072 | −350.1336 | −3.672 | O–H 0.96 | O–Y 2.24, H–Y 2.29 | 0.80 | 1.09 | yes |
| split | split | −368.9548 | −350.1336 | −3.519 | O–H 0.96 | H–Y 2.16, O–Y 2.35 | 1.35 | 0.55 | yes |
| split | split | −368.4418 | −350.1336 | −3.006 | O–H 0.95 | O–Y 2.07, H–Y 2.22 | 1.14 | 0.27 | yes, though still falling |
| whole | whole | −366.5609 | −350.1336 | −1.125 | O–H 0.97, O–H 0.98 | O–Y 2.38, H–Y 2.73 | 2.06 | 0.08 | yes |
| whole | whole | −366.5501 | −350.1336 | −1.115 | O–H 0.97, O–H 0.98 | O–Y 2.39, H–Y 2.70 | 2.05 | 0.12 | yes |
| whole | whole | −366.5164 | −350.1336 | −1.081 | O–H 0.96, O–H 1.02 | O–Y 2.36, H–Y 2.69 | 1.90 | 0.08 | yes |
| whole | whole | −366.5116 | −350.1336 | −1.076 | O–H 0.97, O–H 0.98 | O–Y 2.39, H–Y 2.71 | 2.04 | 0.14 | yes |
| whole | whole | −366.5103 | −350.1336 | −1.075 | O–H 0.97, O–H 0.98 | O–Y 2.39, H–Y 2.75 | 2.07 | 0.11 | yes |
| whole | whole | −366.5098 | −350.1336 | −1.074 | O–H 0.97, O–H 0.98 | O–Y 2.40, H–Y 2.72 | 2.10 | 0.13 | yes |
| whole | whole | −366.4356 | −350.1336 | −1.000 | O–H 0.97, O–H 0.98 | O–Y 2.40, H–Y 2.73 | 2.20 | 0.10 | yes |
| whole | whole | −366.3756 | −350.1336 | −0.940 | O–H 0.97, O–H 1.00 | O–Y 2.37, H–Y 2.66 | 2.10 | 0.19 | yes |
| whole | whole | −366.3704 | −350.1336 | −0.935 | O–H 0.97, O–H 1.00 | O–Y 2.37, H–Y 2.69 | 2.08 | 0.12 | yes |
| whole | whole | −366.3540 | −350.1336 | −0.918 | O–H 0.97, O–H 1.02 | O–Y 2.52, H–Sn 2.65 | 1.64 | 0.28 | yes |
| whole | whole | −366.3526 | −350.1336 | −0.917 | O–H 0.97, O–H 0.98 | O–Y 2.39, H–Y 2.76 | 2.28 | 0.13 | yes |
| whole | whole | −366.3324 | −350.1336 | −0.897 | O–H 0.97, O–H 0.99 | O–Y 2.40, H–Y 2.70 | 2.38 | 0.11 | yes |
| whole | whole | −366.3251 | −350.1336 | −0.890 | O–H 0.97, O–H 1.01 | O–Y 2.55, H–Sn 2.72 | 1.52 | 0.40 | yes |
| whole | whole | −366.2914 | −350.1336 | −0.856 | O–H 0.97, O–H 0.98 | O–Y 2.39, H–Y 2.67 | 2.39 | 0.17 | yes |

### CO₂

| Started | Ended | Energy (eV) | E_slab (eV) | Adsorption energy (eV) | Its bonds (Å) | Closest contacts (Å) | Height (Å) | Face's largest move (Å) | Counts |
| --- | --- | --- | --- | --- | --- | --- | --- | --- | --- |
| whole | whole | −379.4593 | −350.1336 | −4.569 | C–O 1.44, C–O 1.44 | O–Y 2.21, C–Y 2.41 | 0.76 | 0.64 | yes |
| whole | whole | −379.2162 | −350.1336 | −4.326 | C–O 1.36, C–O 1.44 | O–Y 2.25, C–Y 2.28 | 0.93 | 0.28 | yes |
| whole | whole | −378.2427 | −350.1336 | −3.352 | C–O 1.26, C–O 1.33 | O–Y 2.28, C–Y 2.39 | 1.53 | 0.53 | yes |
| whole | whole | −378.2424 | −350.1336 | −3.352 | C–O 1.26, C–O 1.33 | O–Y 2.28, C–Y 2.40 | 1.52 | 0.51 | yes |
| whole | whole | −378.2406 | −350.1336 | −3.350 | C–O 1.27, C–O 1.33 | O–Y 2.28, C–Y 2.37 | 1.40 | 0.33 | yes, though still falling |
| whole | whole | −377.8688 | −350.1336 | −2.978 | C–O 1.28, C–O 1.28 | O–Y 2.25, C–Y 2.37 | 1.79 | 0.78 | yes |
| whole | whole | −377.7759 | −350.1336 | −2.885 | C–O 1.27, C–O 1.28 | O–Y 2.21, C–Y 2.41 | 1.62 | 0.96 | yes |
| whole | whole | −377.7645 | −350.1336 | −2.874 | C–O 1.27, C–O 1.28 | O–Y 2.22, C–Y 2.43 | 1.69 | 0.71 | yes |
| whole | whole | −377.5554 | −350.1336 | −2.665 | C–O 1.27, C–O 1.27 | O–Y 2.23, C–Y 2.37 | 1.82 | 1.07 | yes |
| whole | whole | −377.2699 | −350.1336 | −2.379 | C–O 1.34, C–O 1.36 | O–Y 2.29, C–Y 2.41 | 1.08 | 1.03 | yes |
| whole | whole | −375.4350 | −350.1336 | −0.544 | C–O 1.16, C–O 1.17 | O–Y 2.57, C–Y 3.40 | 3.31 | 0.07 | yes |
| whole | whole | −375.4168 | −350.1336 | −0.526 | C–O 1.15, C–O 1.17 | O–Y 2.53, C–Y 3.30 | 3.16 | 0.07 | yes |
| whole | whole | −375.3421 | −350.1336 | −0.451 | C–O 1.16, C–O 1.17 | O–Y 2.50, C–Y 3.25 | 2.96 | 0.13 | yes, though still falling |
| whole | whole | −375.3172 | −350.1336 | −0.426 | C–O 1.16, C–O 1.17 | O–Y 2.59, C–Y 3.46 | 3.37 | 0.14 | yes |

### CO

| Started | Ended | Energy (eV) | E_slab (eV) | Adsorption energy (eV) | Its bonds (Å) | Closest contacts (Å) | Height (Å) | Face's largest move (Å) | Counts |
| --- | --- | --- | --- | --- | --- | --- | --- | --- | --- |
| whole | split | −372.3677 | −350.1336 | −6.195 | none | O–Y 2.15, C–Y 2.34 | −0.86 | 1.31 | no: beyond the potential's range |
| whole | whole | −370.1923 | −350.1336 | −4.019 | O–C 1.51 | O–Y 2.25, C–Y 2.27 | −0.28 | 1.03 | yes |
| whole | whole | −370.1920 | −350.1336 | −4.019 | O–C 1.51 | O–Y 2.25, C–Y 2.27 | −0.29 | 1.05 | yes |
| whole | whole | −369.6581 | −350.1336 | −3.485 | O–C 1.42 | O–Y 2.23, C–Y 2.28 | 0.26 | 1.01 | yes |
| whole | whole | −369.6505 | −350.1336 | −3.477 | O–C 1.42 | O–Y 2.23, C–Y 2.28 | 0.25 | 1.02 | yes |
| whole | whole | −369.1991 | −350.1336 | −3.026 | O–C 1.44 | O–Y 2.13, C–Y 2.22 | 0.31 | 0.59 | yes, though still falling |
| whole | whole | −369.1528 | −350.1336 | −2.980 | O–C 1.40 | C–Y 2.19, O–Y 2.20 | 0.78 | 0.93 | yes |
| whole | whole | −369.1487 | −350.1336 | −2.976 | O–C 1.38 | C–Y 2.18, O–Y 2.22 | 0.70 | 1.14 | yes |
| whole | whole | −368.9377 | −350.1336 | −2.765 | O–C 1.35 | C–Y 2.19, O–Y 2.24 | 0.81 | 0.56 | yes |
| whole | whole | −368.8948 | −350.1336 | −2.722 | O–C 1.37 | C–Y 2.17, O–Y 2.24 | 0.77 | 0.72 | yes |
| whole | whole | −367.6920 | −350.1336 | −1.519 | O–C 1.22 | C–Y 2.31, O–Y 2.33 | 1.77 | 0.60 | yes |
| whole | whole | −367.2590 | −350.1336 | −1.086 | O–C 1.17 | C–Y 2.38, O–Y 3.54 | 2.05 | 0.21 | yes, though still falling |
| whole | whole | −366.7403 | −350.1336 | −0.567 | O–C 1.15 | C–Y 2.57, O–Y 3.02 | 1.87 | 0.41 | yes, though still falling |
| whole | whole | −366.4182 | −350.1336 | −0.245 | O–C 1.17 | C–Y 3.10, O–Y 3.48 | 2.48 | 0.10 | yes, though still falling |

### NH₃

| Started | Ended | Energy (eV) | E_slab (eV) | Adsorption energy (eV) | Its bonds (Å) | Closest contacts (Å) | Height (Å) | Face's largest move (Å) | Counts |
| --- | --- | --- | --- | --- | --- | --- | --- | --- | --- |
| whole | whole | −372.1543 | −350.1336 | −1.244 | N–H 1.01, N–H 1.02, N–H 1.02 | N–Y 2.49, H–Y 2.92 | 2.60 | 0.08 | yes |
| whole | whole | −372.1208 | −350.1336 | −1.210 | N–H 1.01, N–H 1.02, N–H 1.02 | N–Y 2.49, H–Y 2.89 | 2.58 | 0.13 | yes |
| whole | whole | −372.1167 | −350.1336 | −1.206 | N–H 1.01, N–H 1.02, N–H 1.02 | N–Y 2.49, H–Y 2.93 | 2.63 | 0.10 | yes |
| whole | whole | −372.1115 | −350.1336 | −1.201 | N–H 1.01, N–H 1.02, N–H 1.02 | N–Y 2.49, H–Y 2.94 | 2.39 | 0.12 | yes |
| whole | whole | −372.1101 | −350.1336 | −1.200 | N–H 1.02, N–H 1.02, N–H 1.02 | N–Y 2.50, H–Y 2.94 | 2.69 | 0.08 | yes |
| whole | whole | −372.1099 | −350.1336 | −1.199 | N–H 1.01, N–H 1.02, N–H 1.02 | N–Y 2.49, H–Y 2.93 | 2.55 | 0.06 | yes |
| whole | whole | −372.1088 | −350.1336 | −1.198 | N–H 1.01, N–H 1.02, N–H 1.02 | N–Y 2.49, H–Y 2.94 | 2.58 | 0.06 | yes |
| whole | whole | −372.1049 | −350.1336 | −1.194 | N–H 1.01, N–H 1.02, N–H 1.02 | N–Y 2.49, H–Y 2.93 | 2.51 | 0.08 | yes |
| whole | whole | −372.0866 | −350.1336 | −1.176 | N–H 1.02, N–H 1.02, N–H 1.03 | N–Y 2.49, H–Y 2.84 | 2.41 | 0.10 | yes |
| whole | whole | −372.0396 | −350.1336 | −1.129 | N–H 1.01, N–H 1.02, N–H 1.02 | N–Y 2.49, H–Y 2.96 | 2.43 | 0.13 | yes |
| whole | whole | −372.0389 | −350.1336 | −1.128 | N–H 1.02, N–H 1.02, N–H 1.02 | N–Y 2.49, H–Y 2.94 | 2.64 | 0.07 | yes |
| whole | whole | −371.9182 | −350.1336 | −1.008 | N–H 1.02, N–H 1.02, N–H 1.02 | N–Y 2.48, H–Y 2.94 | 2.55 | 0.15 | yes |
| whole | whole | −371.9177 | −350.1336 | −1.007 | N–H 1.02, N–H 1.02, N–H 1.02 | N–Y 2.48, H–Y 2.99 | 2.64 | 0.17 | yes |
| whole | whole | −371.9152 | −350.1336 | −1.005 | N–H 1.02, N–H 1.02, N–H 1.02 | N–Y 2.49, H–Y 2.94 | 2.58 | 0.22 | yes |

For the most strongly bound try, CO₂, E = −379.4593 − (−350.1336) − (−24.7570) = −4.569 eV. The whole search took 8 minutes on a machine with 60 CPU cores.

## Result

| Molecule | PET-MAD (eV) | Closest contacts (Å) |
| --- | --- | --- |
| CO₂ | −4.57 | O–Y 2.21, C–Y 2.41 |
| H₂O, split | −4.05 | H–Y 2.27, O–Y 2.32 |
| CO | −4.02 | O–Y 2.25, C–Y 2.27 |
| NH₃ | −1.24 | N–Y 2.49, H–Y 2.92 |
| H₂O | −1.13 | O–Y 2.38, H–Y 2.73 |

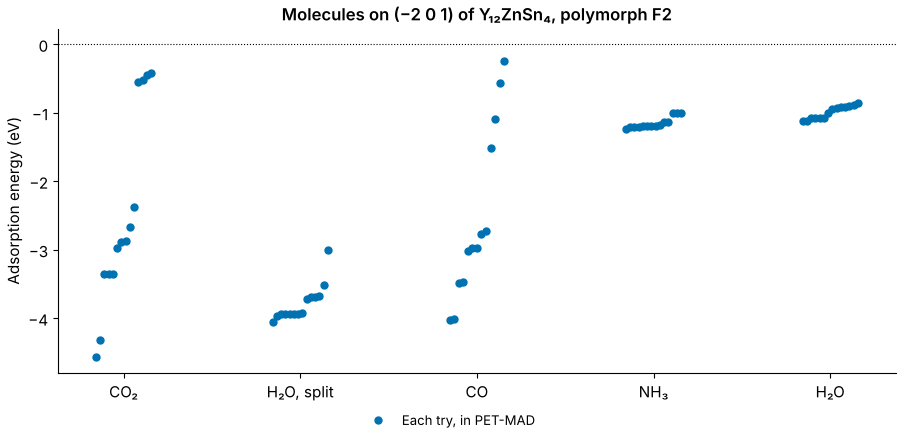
The adsorption energy at the end of each try that counts. Below zero the molecule is bound.

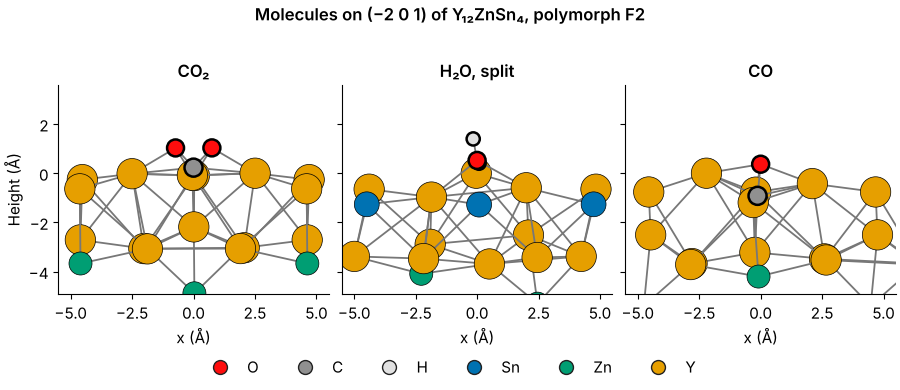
The geometries of the most strongly bound molecules in PET-MAD, seen along y, with a slice of the slab 7.2 Å deep. The molecule's atoms have heavy outlines and are drawn in front, and heights are from the face's outermost atom, which can lie outside the slice.

## Limits

These are static energies at 0 K for one molecule in each cell, with no zero-point energy or entropy. No barrier to splitting was calculated, and a search from random starts can miss the lowest site. Molecules with a spin, such as O₂, were left out, as PET-MAD has none. Under CO an atom of the face moves 1.0 Å. No try has a value in DFT, so these have no error bar.

## Warnings and later runs

These are from the report's output for this calculation, and apply here too.

PET-MAD usually overbinds CO₂. On other faces, DFT bound it more weakly in 95% of 257 checks, by a median of 0.15 eV, or 28%.
